# Photoelasticity: Cs3ReS3F, polymorph S3

The nominal charges in Cs3ReS3F are Cs +1, Re +4, S -2 and F -1.

The modes are from r²SCAN+rVV10, and the response to a field from r²SCAN, in our DFT code.

A strain changes the refractive indices. The photoelastic tensor p is the slope of the inverse of ε∞ against the strain.

The relaxed cell was strained in each of the six ways, in both senses, with the atoms held at their fractional places. The stress in GPa, positive in tension, and the forces in eV/Å are from r²SCAN+rVV10 on a mesh of 5×4×5 k-points. ε∞ is from r²SCAN on a mesh of 4×3×4. That was only the starting mesh: at a gap of 1.25 eV our DFT code was left to choose the final one, which needn't settle ε∞ itself, and a finer start needn't end on a finer mesh. Shears are engineering strains, and tensors are listed as xx, yy, zz, yz, xz and xy. Our DFT code returned:

```
strain xx +1%
stress 0.9657 0.1787 0.3976 0.0000 0.0107 0.0000
ε∞ 3.791693 3.901430 3.870478 0.000000 0.051104 0.000000
F1 -0.00628 -0.00437 -0.00129
F2 -0.00628 0.00437 -0.00129
S1 -0.21918 0.05063 0.12898
S2 0.29486 -0.06057 0.13042
S3 -0.21918 -0.05063 0.12898
S4 0.29486 0.06057 0.13042
S5 -0.00695 0.03097 -0.03880
S6 -0.00695 -0.03097 -0.03880
Cs1 -0.02225 0.00000 -0.01365
Cs2 -0.02247 0.00000 0.00802
Cs3 -0.00153 0.00000 -0.00577
Cs4 -0.00744 0.00000 -0.01310
Cs5 0.02167 0.00000 0.00156
Cs6 0.02332 0.00000 0.01035
Re1 -0.05810 0.09601 -0.21301
Re2 -0.05810 -0.09601 -0.21301

strain xx -1%
stress -1.0253 -0.1922 -0.4265 0.0000 -0.0142 0.0000
ε∞ 3.836843 3.961396 3.934299 0.000000 0.053687 0.000000
F1 0.00656 0.00461 0.00076
F2 0.00656 -0.00461 0.00076
S1 0.23031 -0.05500 -0.13812
S2 -0.31601 0.06745 -0.14283
S3 0.23031 0.05500 -0.13812
S4 -0.31601 -0.06745 -0.14283
S5 0.00613 -0.03166 0.03935
S6 0.00613 0.03166 0.03935
Cs1 0.02437 0.00000 0.01473
Cs2 0.02510 0.00000 -0.00705
Cs3 0.00176 0.00000 0.00561
Cs4 0.00900 0.00000 0.01373
Cs5 -0.02472 0.00000 -0.00178
Cs6 -0.02471 0.00000 -0.00973
Re1 0.06760 -0.10560 0.23309
Re2 0.06760 0.10560 0.23309

strain yy +1%
stress 0.1814 0.8096 0.2248 0.0000 0.0092 0.0000
ε∞ 3.794233 3.934535 3.881729 0.000000 0.051324 0.000000
F1 0.00038 0.00145 0.00258
F2 0.00038 -0.00145 0.00258
S1 -0.02073 0.02524 0.01514
S2 0.02765 -0.03271 0.01933
S3 -0.02073 -0.02524 0.01514
S4 0.02765 0.03271 0.01933
S5 -0.00728 0.02924 -0.04421
S6 -0.00728 -0.02924 -0.04421
Cs1 -0.01096 0.00000 -0.00670
Cs2 -0.00208 0.00000 0.00975
Cs3 -0.00286 0.00000 -0.00352
Cs4 -0.00133 0.00000 0.00447
Cs5 0.00208 0.00000 -0.01512
Cs6 0.01165 0.00000 -0.00129
Re1 0.00174 -0.43060 0.01337
Re2 0.00174 0.43060 0.01337

strain yy -1%
stress -0.1894 -0.8773 -0.2350 0.0000 -0.0104 0.0000
ε∞ 3.833346 3.928574 3.923043 0.000000 0.053478 0.000000
F1 -0.00003 -0.00167 -0.00273
F2 -0.00003 0.00167 -0.00273
S1 0.02037 -0.02702 -0.01451
S2 -0.02825 0.03510 -0.02003
S3 0.02037 0.02702 -0.01451
S4 -0.02825 -0.03510 -0.02003
S5 0.00718 -0.03019 0.04509
S6 0.00718 0.03019 0.04509
Cs1 0.01282 0.00000 0.00719
Cs2 0.00281 0.00000 -0.00920
Cs3 0.00285 0.00000 0.00234
Cs4 0.00145 0.00000 -0.00605
Cs5 -0.00367 0.00000 0.01645
Cs6 -0.01246 0.00000 0.00292
Re1 -0.00117 0.48274 -0.01464
Re2 -0.00117 -0.48274 -0.01464

strain zz +1%
stress 0.4004 0.2205 1.0108 0.0000 0.0069 0.0000
ε∞ 3.784972 3.900725 3.879500 0.000000 0.051013 0.000000
F1 0.00183 0.00415 0.00868
F2 0.00183 -0.00415 0.00868
S1 -0.11499 0.03281 0.11252
S2 0.08906 -0.02570 0.05225
S3 -0.11499 -0.03281 0.11252
S4 0.08906 0.02570 0.05225
S5 -0.03705 0.10359 -0.35401
S6 -0.03705 -0.10359 -0.35401
Cs1 0.01007 0.00000 0.01746
Cs2 -0.00324 0.00000 0.00574
Cs3 -0.00814 0.00000 0.01921
Cs4 0.00218 0.00000 0.02491
Cs5 -0.01399 0.00000 -0.02151
Cs6 0.01420 0.00000 -0.01671
Re1 0.06060 0.10708 0.16603
Re2 0.06060 -0.10708 0.16603

strain zz -1%
stress -0.4235 -0.2396 -1.0745 0.0000 -0.0112 0.0000
ε∞ 3.843056 3.962248 3.926264 0.000000 0.053644 0.000000
F1 -0.00147 -0.00482 -0.00763
F2 -0.00147 0.00482 -0.00763
S1 0.11930 -0.03410 -0.11395
S2 -0.09163 0.02644 -0.05140
S3 0.11930 0.03410 -0.11395
S4 -0.09163 -0.02644 -0.05140
S5 0.04088 -0.11594 0.38616
S6 0.04088 0.11594 0.38616
Cs1 -0.01055 0.00000 -0.02091
Cs2 0.00392 0.00000 -0.00518
Cs3 0.00838 0.00000 -0.02243
Cs4 -0.00191 0.00000 -0.02774
Cs5 0.01459 0.00000 0.02233
Cs6 -0.01544 0.00000 0.01942
Re1 -0.06657 -0.11889 -0.19591
Re2 -0.06657 0.11889 -0.19591

strain yz +2%
stress -0.0120 -0.0113 -0.0207 0.5052 -0.0018 0.0063
ε∞ 3.814279 3.932440 3.903065 0.003181 0.052468 -0.000250
F1 -0.01532 0.00396 0.00857
F2 0.01649 0.00545 -0.00553
S1 -0.08681 0.06826 0.06971
S2 -0.07296 0.05400 -0.04782
S3 0.08686 0.06717 -0.06943
S4 0.07288 0.05463 0.04887
S5 0.02005 -0.11236 0.22407
S6 -0.01877 -0.10667 -0.21314
Cs1 -0.00068 -0.00597 -0.00105
Cs2 0.00004 0.03159 -0.00228
Cs3 0.00076 -0.02809 -0.00001
Cs4 -0.00059 -0.01129 -0.00140
Cs5 0.00042 -0.01700 0.00059
Cs6 -0.00033 0.00474 0.00017
Re1 0.01061 -0.00654 0.14246
Re2 -0.01265 -0.00187 -0.15377

strain yz -2%
stress -0.0120 -0.0113 -0.0207 -0.5052 -0.0018 -0.0063
ε∞ 3.814402 3.932221 3.903129 -0.003226 0.052521 0.000023
F1 0.01649 -0.00545 -0.00553
F2 -0.01532 -0.00396 0.00857
S1 0.08686 -0.06717 -0.06943
S2 0.07288 -0.05463 0.04887
S3 -0.08681 -0.06826 0.06971
S4 -0.07296 -0.05400 -0.04782
S5 -0.01877 0.10667 -0.21314
S6 0.02005 0.11236 0.22407
Cs1 -0.00068 0.00597 -0.00105
Cs2 0.00004 -0.03159 -0.00228
Cs3 0.00076 0.02808 -0.00001
Cs4 -0.00059 0.01129 -0.00140
Cs5 0.00042 0.01700 0.00059
Cs6 -0.00033 -0.00474 0.00017
Re1 -0.01265 0.00187 -0.15377
Re2 0.01061 0.00654 0.14246

strain xz +2%
stress -0.0063 0.0067 -0.0001 0.0000 0.6741 0.0000
ε∞ 3.814833 3.931245 3.903789 0.000000 0.050321 0.000000
F1 0.01030 -0.02201 -0.00669
F2 0.01030 0.02201 -0.00669
S1 0.24644 -0.06920 -0.19405
S2 0.22960 -0.05580 0.12252
S3 0.24644 0.06920 -0.19405
S4 0.22960 0.05580 0.12252
S5 -0.00837 0.01523 -0.06836
S6 -0.00837 -0.01523 -0.06836
Cs1 -0.03977 0.00000 0.01445
Cs2 0.00431 0.00000 -0.01068
Cs3 -0.00112 0.00000 -0.01424
Cs4 -0.01959 0.00000 0.00551
Cs5 -0.00032 0.00000 -0.02372
Cs6 0.01199 0.00000 0.02892
Re1 -0.45571 0.00810 0.14647
Re2 -0.45571 -0.00810 0.14647

strain xz -2%
stress -0.0556 -0.0323 -0.0360 0.0000 -0.6645 0.0000
ε∞ 3.812773 3.931428 3.901396 0.000000 0.054821 0.000000
F1 -0.01022 0.02151 0.00638
F2 -0.01022 -0.02151 0.00638
S1 -0.22391 0.06088 0.17948
S2 -0.24795 0.06155 -0.12948
S3 -0.22391 -0.06088 0.17948
S4 -0.24795 -0.06155 -0.12948
S5 0.00762 -0.01618 0.06666
S6 0.00762 0.01618 0.06666
Cs1 0.03847 0.00000 -0.01340
Cs2 -0.00404 0.00000 0.00993
Cs3 0.00077 0.00000 0.01306
Cs4 0.01978 0.00000 -0.00573
Cs5 0.00392 0.00000 0.02347
Cs6 -0.01349 0.00000 -0.03015
Re1 0.45177 -0.01936 -0.12161
Re2 0.45177 0.01936 -0.12161

strain xy +2%
stress -0.0146 -0.0107 -0.0125 0.0063 0.0004 0.4596
ε∞ 3.814345 3.931873 3.902653 -0.000619 0.052456 0.003820
F1 -0.00862 0.00056 -0.01844
F2 0.00829 -0.00027 0.01508
S1 0.11930 -0.09108 -0.08661
S2 -0.14572 0.09994 -0.08057
S3 -0.11685 -0.08985 0.08582
S4 0.14028 0.09701 0.07645
S5 0.04399 -0.01233 0.01265
S6 -0.04494 -0.01188 -0.01527
Cs1 0.00108 -0.00744 0.00170
Cs2 0.00019 0.01227 -0.00063
Cs3 0.00170 -0.01689 0.00061
Cs4 -0.00030 0.00326 0.00135
Cs5 -0.00026 -0.00084 0.00102
Cs6 -0.00071 0.00220 0.00026
Re1 0.09588 0.00639 0.01514
Re2 -0.09331 0.00895 -0.00852

strain xy -2%
stress -0.0146 -0.0107 -0.0125 -0.0063 0.0004 -0.4596
ε∞ 3.814474 3.931928 3.902663 0.000649 0.052409 -0.004011
F1 0.00829 0.00027 0.01508
F2 -0.00862 -0.00056 -0.01844
S1 -0.11685 0.08985 0.08582
S2 0.14028 -0.09701 0.07645
S3 0.11931 0.09108 -0.08661
S4 -0.14572 -0.09994 -0.08057
S5 -0.04494 0.01188 -0.01527
S6 0.04399 0.01233 0.01265
Cs1 0.00108 0.00744 0.00170
Cs2 0.00019 -0.01227 -0.00063
Cs3 0.00170 0.01689 0.00061
Cs4 -0.00030 -0.00326 0.00135
Cs5 -0.00026 0.00084 0.00102
Cs6 -0.00071 -0.00220 0.00026
Re1 -0.09331 -0.00895 -0.00852
Re2 0.09588 -0.00639 0.01514
```

For the strain xx, ε∞ xx has the slope (3.791693 − 3.836843)/0.02 = -2.2575. The slope of the inverse is −ε∞⁻¹ (slope) ε∞⁻¹. Here and for the indices, ε∞ is the unstrained one of the permittivity's run, from a mesh of 4×3×4, whose xx, yy, zz, yz, xz and xy are 3.8107, 3.9282, 3.8993, 0.0000, 0.0524, 0.0000. With the light's pairs xx, yy, zz, yz, xz and xy as rows and the strains as columns, and averaged over the symmetry, p with the atoms held is:

```
 0.155   0.135   0.200   0.000  -0.004   0.000
 0.194  -0.019   0.199   0.000   0.000   0.000
 0.210   0.136   0.154   0.000  -0.004   0.000
 0.000   0.000   0.000  -0.010   0.000   0.002
 0.004   0.004   0.004   0.000   0.008   0.000
 0.000   0.000   0.000   0.001   0.000  -0.013
```

The strain's forces shift the atoms by the inverse of the force constants times those forces, and the Raman tensors turn the shifts into a further change of ε∞, 4π/V times their product. That adds:

```
 0.107   0.093   0.076   0.000  -0.018   0.000
 0.089   0.292  -0.005   0.000   0.017   0.000
 0.075   0.102   0.152   0.000   0.002   0.000
 0.000   0.000   0.000   0.038   0.000  -0.005
-0.044   0.012   0.002   0.000   0.005   0.000
 0.000   0.000   0.000  -0.006   0.000   0.057
```

So the whole tensor is:

```
 0.262   0.228   0.276   0.000  -0.022   0.000
 0.284   0.273   0.195   0.000   0.017   0.000
 0.285   0.237   0.305   0.000  -0.002   0.000
 0.000   0.000   0.000   0.028   0.000  -0.003
-0.040   0.016   0.006   0.000   0.013   0.000
 0.000   0.000   0.000  -0.005   0.000   0.044
```

The strain xx was repeated from a mesh of 5×5×5, which returned these values of ε∞ for its two senses:

```
3.791749 3.901216 3.870771 0.000000 0.051166 0.000000
3.836747 3.961076 3.934371 0.000000 0.053654 0.000000
```

Its largest entry is p₃₃ = 0.305. The entries with the atoms held miss the crystal's symmetry by up to 0.0004, the tests of the frequencies move the ions' part by up to 0.0002, and the Raman tensors' error by up to 0.0204. That repeat moves its column by up to 0.0007. In quadrature, and rounded up, that is ±0.021. The cutoff and the size of the strains weren't tested.

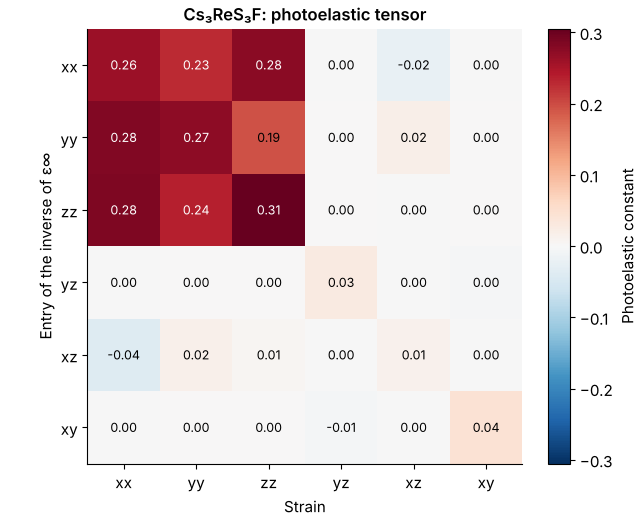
The photoelastic constants of polymorph S3 of Cs3ReS3F, with the atoms free: the change of each entry of the inverse of ε∞ for each strain.

The same stresses and forces give the elastic constants in GPa, with the atoms free:

```
31.8  11.9  24.2   0.0  -3.6   0.0
11.9  40.9  13.1   0.0   0.4   0.0
24.2  13.1  36.7   0.0   2.3   0.0
 0.0   0.0   0.0  10.7   0.0   0.3
-3.6   0.4   2.3   0.0  13.7   0.0
 0.0   0.0   0.0   0.3   0.0   9.7
```

Their inverse gives the strains for a pressure of 1 GPa as -1.9176, -1.6043, -0.8679, 0.0000, -0.2980, 0.0000%. Through p, ε∞ then changes by 0.15969, 0.17831 and 0.18096 along x, y and z, and over 2n that is 0.04090, 0.04498 and 0.04582 in the index for each GPa.

Sound bends light in proportion to n⁶p²/ρv³. The density ρ is 4839 kg/m³, and the speed v of a compression along each axis, taken as √(C/ρ) with that axis's own constant, is 2563, 2909 and 2753 m/s. With the light's polarisation as rows and the sound's direction as columns, the figures in 10⁻¹⁵ s³/kg are:

```
46.56  24.12  41.77
59.82  37.85  22.77
58.93  28.04  54.76
```

That leaves out the coupling to shear waves along an axis of low symmetry.

The error bars are numerical, and rounded up. They leave out the functional's own error, which is usually the larger, and all effects of temperature.

These are this log's own runs. The modes and the unstrained crystal's tensors are from those of the earlier logs, whose wall times name their builds.

```
Our DFT code, r²SCAN+rVV10, the stress and forces of a strained cell: 16 atoms (Cm at rest), 5×4×5 k-points, 500 eV, 8 s (median of 12 runs) on one NVIDIA H100 GPU
Our DFT code, r²SCAN, ε∞ of a strained cell: 16 atoms (Cm at rest), 4×3×4 k-points, 500 eV, 104 s (median of 12 runs) on one NVIDIA H100 GPU; the unmoved cell's ε∞ took 4 s, but in a newer build
Our DFT code, r²SCAN, ε∞ of a strained cell, from a finer mesh: 16 atoms (Cm at rest), 5×5×5 k-points, 500 eV, 142 s (median of 2 runs) on one NVIDIA H100 GPU
```
